# Inelastic neutron scattering: Sr2Eu2MnMo12Pb7O36, polymorph F4

The nominal charges in Sr2Eu2MnMo12Pb7O36 are Sr +2, Eu +2, Mn +2, Mo +4, Pb +2 and O -2.

The phonons here are calculated in the learned interatomic potential that was used for the structure search.

A neutron that creates a phonon loses that phonon's energy, so the scattering at each momentum transfer Q maps the spectrum. For one mode of angular frequency ω and eigenvector e, the strength is |Σ b·exp(−Q·U·Q/2)·(Q·e)/√m|²·(n + 1)·ħ/(2ω). Σ runs over the primitive cell's N atoms, b is the natural element's coherent scattering length in pymatgen's table, U the atom's mean square displacement, m its mass and n the mode's occupation. The dynamical matrix is taken at Q with the atoms' positions in its phases, so e already holds the phase factor through which the atoms interfere. S(Q, E) is the sum of the strengths in an energy bin, averaged over the directions of Q, and divided by N and by the bin's width. Modes under 0.1 THz are left out.

Polymorph F4's values are those of ordering S629 (Imm2, 60 atoms) alone. It stands for 100% of the weight at 300 K, which is its own and that of any other orderings that weren't calculated and are assigned to it. It is periodic, so disorder among the sites isn't included.

## Polymorph F4

The phonons are the learned potential's, from a supercell of 3000 atoms. In each of 40 shells of Q, 0.25 1/Å thick, 100 vectors were drawn at random. The table gives S(Q, E) in thousandths of fm² per meV and atom, averaged over ranges of Q in 1/Å. Empty rows are skipped. Below the optical modes the scattering comes from few of the vectors, and is the least sure. Warming fills the low modes, but its thermal factor also weakens every one-phonon line, so the warm spectrum can lie under the cold one at high energies.

| Energy (meV) | 20 K, Q 0 to 2 | 20 K, Q 2 to 4 | 20 K, Q 4 to 6 | 20 K, Q 6 to 8 | 20 K, Q 8 to 10 | 300 K, Q 2 to 10 |
| --- | --- | --- | --- | --- | --- | --- |
| 0.0 to 2.1 | 0.0 | 0.2 | 19.6 | 1.8 | 20.5 | 75.0 |
| 2.1 to 4.2 | 1.3 | 10.4 | 23.5 | 48.4 | 79.4 | 128.2 |
| 4.2 to 6.3 | 5.1 | 40.6 | 101.5 | 194.7 | 313.9 | 449.3 |
| 6.3 to 8.4 | 4.6 | 34.3 | 95.7 | 176.8 | 268.3 | 340.6 |
| 8.4 to 10.5 | 1.4 | 12.3 | 34.3 | 61.1 | 92.5 | 112.6 |
| 10.5 to 12.6 | 1.4 | 15.9 | 44.1 | 81.4 | 120.6 | 133.2 |
| 12.6 to 14.7 | 1.4 | 13.8 | 38.1 | 66.7 | 98.1 | 100.4 |
| 14.7 to 16.8 | 1.6 | 15.5 | 42.1 | 80.6 | 111.1 | 105.9 |
| 16.8 to 18.9 | 1.8 | 20.7 | 49.3 | 95.0 | 143.9 | 120.9 |
| 18.9 to 21.0 | 1.9 | 19.7 | 53.6 | 100.5 | 141.4 | 114.8 |
| 21.0 to 23.1 | 1.6 | 17.6 | 44.0 | 90.7 | 122.1 | 93.7 |
| 23.1 to 25.3 | 1.4 | 14.0 | 32.8 | 64.7 | 93.1 | 65.7 |
| 25.3 to 27.4 | 2.0 | 17.0 | 41.8 | 79.2 | 100.6 | 73.2 |
| 27.4 to 29.5 | 1.9 | 14.3 | 38.0 | 70.8 | 96.4 | 64.6 |
| 29.5 to 31.6 | 1.9 | 16.9 | 39.1 | 72.9 | 103.8 | 65.4 |
| 31.6 to 33.7 | 1.4 | 13.9 | 33.9 | 63.9 | 89.1 | 54.5 |
| 33.7 to 35.8 | 1.3 | 12.4 | 30.1 | 57.4 | 81.9 | 48.0 |
| 35.8 to 37.9 | 1.6 | 13.9 | 35.6 | 65.2 | 93.1 | 53.3 |
| 37.9 to 40.0 | 1.3 | 12.0 | 33.5 | 55.3 | 84.2 | 46.0 |
| 40.0 to 42.1 | 2.0 | 14.4 | 35.7 | 65.2 | 97.1 | 51.7 |
| 42.1 to 44.2 | 2.2 | 14.1 | 35.3 | 61.7 | 98.4 | 49.9 |
| 44.2 to 46.3 | 2.1 | 14.2 | 35.6 | 60.5 | 93.1 | 48.1 |
| 46.3 to 48.4 | 1.7 | 8.7 | 22.5 | 40.3 | 60.2 | 30.8 |
| 48.4 to 50.5 | 1.1 | 6.2 | 14.5 | 25.5 | 42.3 | 20.3 |
| 50.5 to 52.6 | 1.5 | 6.9 | 17.7 | 33.8 | 48.5 | 24.2 |
| 52.6 to 54.7 | 1.2 | 6.4 | 15.0 | 26.1 | 39.2 | 19.6 |
| 54.7 to 56.8 | 0.5 | 2.9 | 6.1 | 12.0 | 17.5 | 8.5 |
| 56.8 to 58.9 | 0.0 | 0.3 | 0.6 | 0.8 | 1.7 | 0.7 |
| 58.9 to 61.0 | 0.2 | 0.6 | 1.9 | 2.4 | 4.8 | 2.2 |
| 61.0 to 63.1 | 0.6 | 2.1 | 6.3 | 10.2 | 14.6 | 7.4 |
| 63.1 to 65.2 | 0.6 | 2.6 | 6.8 | 11.6 | 17.4 | 8.5 |
| 65.2 to 67.3 | 0.2 | 1.0 | 1.9 | 4.0 | 5.6 | 2.7 |
| 67.3 to 69.4 | 1.0 | 3.9 | 10.9 | 18.7 | 28.5 | 13.8 |
| 69.4 to 71.6 | 1.4 | 6.5 | 17.0 | 29.4 | 47.6 | 22.2 |
| 71.6 to 73.7 | 1.2 | 6.6 | 18.8 | 31.8 | 48.2 | 23.3 |
| 73.7 to 75.8 | 1.9 | 10.0 | 27.2 | 46.7 | 73.9 | 35.0 |
| 75.8 to 77.9 | 1.0 | 7.7 | 21.4 | 35.7 | 54.8 | 26.7 |
| 77.9 to 80.0 | 0.9 | 5.8 | 15.7 | 29.4 | 45.2 | 21.4 |
| 80.0 to 82.1 | 0.3 | 1.7 | 4.9 | 7.4 | 12.9 | 6.0 |

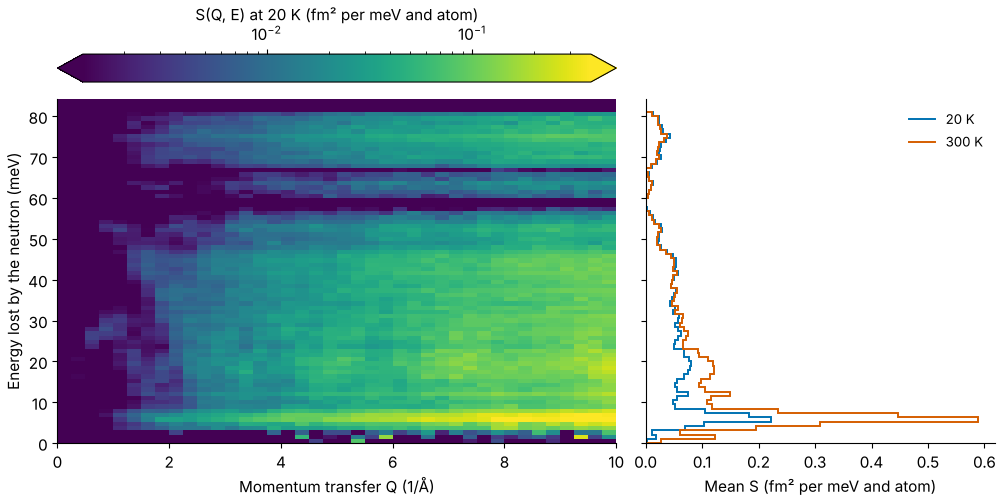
The coherent one-phonon scattering by a powder of F4 at 20 K (left, on a logarithmic scale), and its mean over Q from 2 to 10 1/Å at two temperatures (right). The speckle comes from sampling 100 vectors in each shell of Q.

These are the peaks of the mean spectrum at 20 K. A peak is a bin, 1.05 meV wide, that stands over three combined standard errors above the dip between it and any higher one. The search starts after the first bin that lies wholly above 0.1 THz, and at most the ten highest are listed.

| Energy (meV) | THz | S (fm² per meV and atom) | Standard error of S over ten batches of directions |
| --- | --- | --- | --- |
| 5.8 | 1.40 | 0.2227 | ±0.0019 |
| 12.1 | 2.93 | 0.0757 | ±0.0013 |
| 19.5 | 4.71 | 0.0808 | ±0.0021 |
| 26.8 | 6.49 | 0.0619 | ±0.0014 |
| 31.0 | 7.51 | 0.0592 | ±0.0012 |
| 33.1 | 8.01 | 0.0527 | ±0.0010 |
| 37.4 | 9.03 | 0.0541 | ±0.0009 |
| 41.6 | 10.05 | 0.0566 | ±0.0009 |
| 52.1 | 12.59 | 0.0294 | ±0.0006 |
| 75.2 | 18.19 | 0.0430 | ±0.0006 |

## Limits

As a test, six supercells were drawn from the harmonic phonons' own distribution of displacements, with zero-point motion. This is the rms force that the harmonic constants miss in them, as a share of the whole, at the first of 100, 300 and 600 K where it passes 40%. The test's supercell is smaller than the phonons', and has harmonic constants of its own. A large share need not shift an element's mean frequency much.

| T (K) | All atoms of F4 | O | Mn | Sr | Mo | Eu | Pb |
| --- | --- | --- | --- | --- | --- | --- | --- |
| 300 | 26% | 24% | 54% | 25% | 25% | 29% | 48% |
| 600 | 40% | 38% | 53% | 43% | 32% | 36% | 68% |

The bars cover the sampling alone. Incoherent scattering, absorption, scattering by several phonons and the modes' widths are left out, as is which Q and E an instrument can reach. In F4 40% of the rms force at 600 K isn't harmonic, so its values at that temperature and above are rough. For Mn in F4 54% of the rms force isn't harmonic at 300 K, so that element's motion is rough from there. No separate long-range electric term is added to the phonons, so the splitting of longitudinal from transverse optical modes is missing at Γ and rough near it. Neutrons are strongly absorbed by natural Eu, and that absorption is left out. The potential has no spins, and magnetic scattering is left out. The scattering length of Eu is complex and depends on energy, and one real number is used for it.
